# The statistical mechanics of Mg5Zn8Sn5O4F28

The nominal charges in Mg5Zn8Sn5O4F28 are Mg +2, Zn +2, Sn +2, O -2 and F -1. This works out the orderings within each of its polymorphs, which polymorph is lowest at each temperature, and whether it would split into other compounds. These energies come from a learned interatomic potential, not from DFT, and are for static structures at zero pressure. Heights are in meV per atom above the lowest state that the search found. A structure is given by its space group, its conventional cell in Å and degrees, and one atom of each site, with its Wyckoff position and fractional coordinates. Wave vectors and meshes refer to the primitive cell that was calculated, which isn't always the one printed. An atom's neighbours are those within 1.2 times the distance of its nearest, with each distance scaled by the two atoms' covalent radii, and any within the sum of those radii.

## Exchanges

The energy in eV to exchange two atoms and relax, from the cheapest to the dearest exchange tried:
In S1, in a cell of 50 atoms: O with F, 0.20 to 1.18; Mg with Zn, 0.03 to 0.52; Mg with Sn, 1.14 to 2.37; Zn with Sn, 0.79 to 1.77.
In S2, in a cell of 50 atoms: O with F, 0.19 to 1.89; Mg with Zn, 0.13 to 0.39; Mg with Sn, 1.16 to 2.74; Zn with Sn, 0.65 to 3.48.
In S4, in a cell of 50 atoms: O with F, 0.11 to 1.25; Mg with Zn, 0.07 to 0.26; Mg with Sn, 1.47 to 2.57; Zn with Sn, 0.61 to 1.68.
In S4481, in a cell of 50 atoms: O with F, -1.86 to 0.66; Mg with Zn, -1.04 to 0.75; Mg with Sn, -1.17 to 1.77; Zn with Sn, -1.06 to 2.95.

## Framework F1

Framework F1 was taken from state S1. In its cell of 50 atoms, Mg and Sn share sites, which gives 252 arrangements. With the shared sites taken as alike it has space group P1, and 1 symmetry operations map the cell on itself. Symmetry leaves 252 distinct ones, and all were relaxed. In 56 the atoms left the framework as they relaxed.

At 300 K, kT = 0.02585 eV. For F1, the 10 largest terms g exp(−ΔE/kT), with ΔE in eV for the cell of 50 atoms above its lowest ordering, and g the number of arrangements that an ordering stands for:
1 × exp(−0.0000/0.02585) = 1
1 × exp(−1.1455/0.02585) = 5.708e-20
1 × exp(−1.2720/0.02585) = 4.279e-22
1 × exp(−1.3747/0.02585) = 8.07e-24
1 × exp(−1.4136/0.02585) = 1.792e-24
1 × exp(−1.5823/0.02585) = 2.621e-27
1 × exp(−1.5940/0.02585) = 1.667e-27
1 × exp(−1.6002/0.02585) = 1.312e-27
1 × exp(−1.6143/0.02585) = 7.602e-28
1 × exp(−1.6308/0.02585) = 4.008e-28
The other 242 orderings add 0.
Z = 1, so F = −kT ln Z = 0.0000 eV for the cell, or 0.00 meV/atom. The mean ΔE is 0.0000 eV, so S = ln Z + ⟨ΔE⟩/kT = 0.000 + 0.000 = 0.000 k for the cell, against ln 252 = 5.529 k for a random arrangement.

At 900 K, kT = 0.07756 eV. For F1, the 10 largest terms g exp(−ΔE/kT), with ΔE in eV for the cell of 50 atoms above its lowest ordering, and g the number of arrangements that an ordering stands for:
1 × exp(−0.0000/0.07756) = 1
1 × exp(−1.1455/0.07756) = 3.85e-07
1 × exp(−1.2720/0.07756) = 7.536e-08
1 × exp(−1.3747/0.07756) = 2.006e-08
1 × exp(−1.4136/0.07756) = 1.215e-08
1 × exp(−1.5823/0.07756) = 1.379e-09
1 × exp(−1.5940/0.07756) = 1.186e-09
1 × exp(−1.6002/0.07756) = 1.095e-09
1 × exp(−1.6143/0.07756) = 9.127e-10
1 × exp(−1.6308/0.07756) = 7.373e-10
The other 242 orderings add 7.574e-10.
Z = 1, so F = −kT ln Z = 0.0000 eV for the cell, or 0.00 meV/atom. The mean ΔE is 0.0000 eV, so S = ln Z + ⟨ΔE⟩/kT = 0.000 + 0.000 = 0.000 k for the cell, against ln 252 = 5.529 k for a random arrangement.

For F1 against temperature: the mean energy and the free energy of the arrangements (meV/atom above the lowest state, without vibrations), their entropy and heat capacity (k per atom), the lowest ordering's share, and the Warren–Cowley parameters of nearest shared sites (Mg-Sn), which are negative where unlike neighbours are commoner than by chance. Where the atoms' sizes differ much, that shell can miss the longer bonds, and since the parameters are normalised by the overall composition they can then pass their usual bounds. An ordering's symmetry copies count as arrangements here. A random arrangement's entropy is 0.111 k per atom.
100 K: E 0.0, F 0.0, S 0.000, C 0.000, lowest 100%, α 0.33
200 K: E 0.0, F 0.0, S 0.000, C 0.000, lowest 100%, α 0.33
300 K: E 0.0, F 0.0, S 0.000, C 0.000, lowest 100%, α 0.33
450 K: E 0.0, F 0.0, S 0.000, C 0.000, lowest 100%, α 0.33
600 K: E 0.0, F 0.0, S 0.000, C 0.000, lowest 100%, α 0.33
750 K: E 0.0, F 0.0, S 0.000, C 0.000, lowest 100%, α 0.33
900 K: E 0.0, F 0.0, S 0.000, C 0.000, lowest 100%, α 0.33
1050 K: E 0.0, F 0.0, S 0.000, C 0.000, lowest 100%, α 0.33
1200 K: E 0.0, F 0.0, S 0.000, C 0.000, lowest 100%, α 0.33
1500 K: E 0.0, F 0.0, S 0.000, C 0.001, lowest 100%, α 0.33
1800 K: E 0.0, F 0.0, S 0.000, C 0.002, lowest 100%, α 0.33

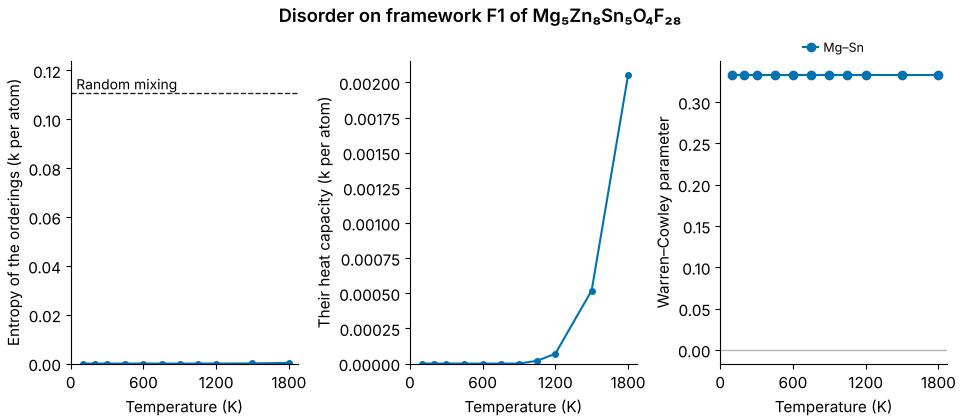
The orderings of framework F1 in equilibrium, without vibrations. Their entropy is 0.000 k per atom at 300 K and 0.000 at 900 K, against 0.111 for random mixing. A negative Warren–Cowley parameter means that unlike neighbours are commoner than by chance.

The lowest ordering of F1:
P1; a 6.471, b 10.013, c 10.519, α 70.8, β 89.4, γ 84.5
Mg 0.405 0.333 0.203
Mg 0.892 0.340 0.046
Mg 0.448 0.999 0.166
Mg 0.452 0.958 0.890
Mg 0.950 0.001 0.016
Zn 0.935 0.017 0.320
Zn 0.406 0.329 0.885
Zn 0.658 0.650 0.763
Zn 0.671 0.666 0.129
Zn 0.432 0.966 0.468
Zn 0.898 0.357 0.737
Zn 0.878 0.385 0.336
Zn 0.610 0.639 0.443
Sn 0.836 0.022 0.670
Sn 0.229 0.633 0.945
Sn 0.329 0.321 0.563
Sn 0.087 0.680 0.285
Sn 0.198 0.609 0.646
O 0.796 0.594 0.315
O 0.409 0.543 0.822
O 0.364 0.540 0.504
O 0.192 0.374 0.728
F 0.853 0.503 0.110
F 0.863 0.486 0.865
F 0.600 0.333 0.341
F 0.200 0.372 0.043
F 0.402 0.126 0.272
F 0.409 0.117 0.972
F 0.747 0.019 0.160
F 0.932 0.224 0.238
F 0.845 0.803 0.734
F 0.435 0.546 0.119
F 0.593 0.316 0.054
F 0.158 0.959 0.892
F 0.484 0.844 0.090
F 0.478 0.772 0.601
F 0.944 0.208 0.945
F 0.520 0.751 0.901
F 0.181 0.391 0.309
F 0.769 0.562 0.617
F 0.743 0.993 0.886
F 0.714 0.016 0.466
F 0.505 0.007 0.692
F 0.625 0.296 0.750
F 0.913 0.794 0.094
F 0.934 0.808 0.386
F 0.960 0.336 0.534
F 0.484 0.844 0.345
F 0.138 0.001 0.469
F 0.143 0.982 0.171
Mg has 6 F at 1.90–2.07 Å; Zn has 4 to 6 O/F at 1.90–2.28 Å (uncounted ones from 2.21); Sn has 3 or 4 O/F at 2.07–2.39 Å.
Volume 12.81 Å³/atom. Energy 0.0 meV/atom.

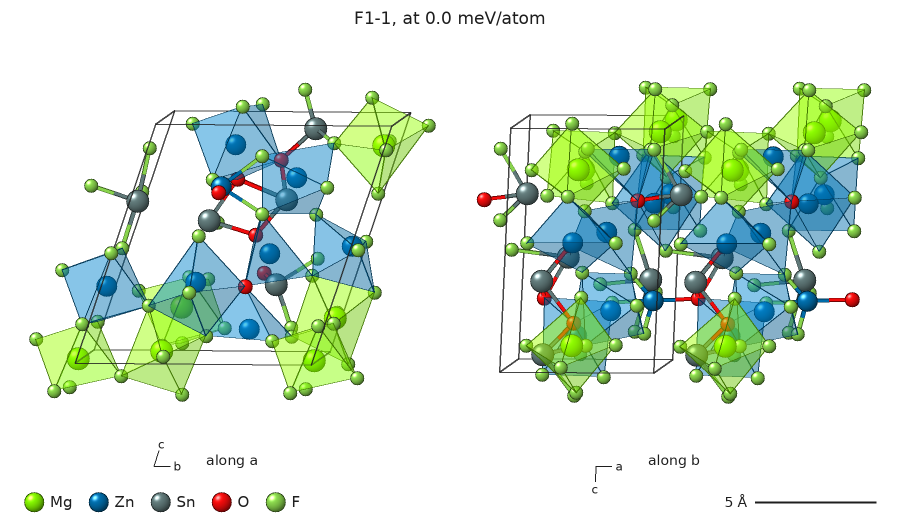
F1-1, at 0.0 meV/atom, seen along a (left) and along b (right), with its conventional cell outlined. Polyhedra are drawn round Mg and Zn where four to nine neighbours enclose it.

The special quasirandom structure of F1, relaxed:
P1; a 6.448, b 10.252, c 10.815, α 112.5, β 92.5, γ 94.4
Mg 0.601 0.340 0.788
Mg 0.126 0.368 0.947
Mg 0.741 0.599 0.043
Mg 0.540 0.005 0.834
Mg 0.773 0.608 0.368
Zn 0.036 0.032 0.691
Zn 0.608 0.352 0.121
Zn 0.374 0.656 0.240
Zn 0.340 0.673 0.865
Zn 0.548 0.958 0.540
Zn 0.115 0.380 0.245
Zn 0.120 0.391 0.663
Zn 0.393 0.621 0.557
Sn 0.120 0.992 0.363
Sn 0.605 0.957 0.149
Sn 0.693 0.319 0.415
Sn 0.884 0.663 0.685
Sn 0.033 0.008 0.004
O 0.198 0.594 0.674
O 0.623 0.560 0.186
O 0.659 0.539 0.511
O 0.831 0.392 0.278
F 0.157 0.514 0.877
F 0.143 0.510 0.131
F 0.390 0.323 0.651
F 0.819 0.405 0.947
F 0.578 0.126 0.727
F 0.617 0.151 0.010
F 0.234 0.019 0.844
F 0.062 0.235 0.762
F 0.140 0.779 0.305
F 0.582 0.566 0.876
F 0.424 0.344 0.938
F 0.845 0.790 0.106
F 0.538 0.863 0.924
F 0.579 0.763 0.411
F 0.084 0.241 0.041
F 0.430 0.759 0.105
F 0.813 0.394 0.682
F 0.255 0.570 0.379
F 0.294 0.020 0.140
F 0.238 0.992 0.555
F 0.452 0.990 0.371
F 0.390 0.320 0.240
F 0.126 0.802 0.917
F 0.961 0.734 0.530
F 0.033 0.320 0.466
F 0.474 0.841 0.656
F 0.844 0.008 0.534
F 0.836 0.971 0.791
Mg has 4 to 6 O/F at 1.86–2.15 Å; Zn has 4 to 6 O/F at 1.88–2.26 Å; Sn has 3 to 5 O/F at 2.04–2.46 Å (uncounted ones from 2.55).
Volume 13.13 Å³/atom. Energy +54.5 meV/atom.

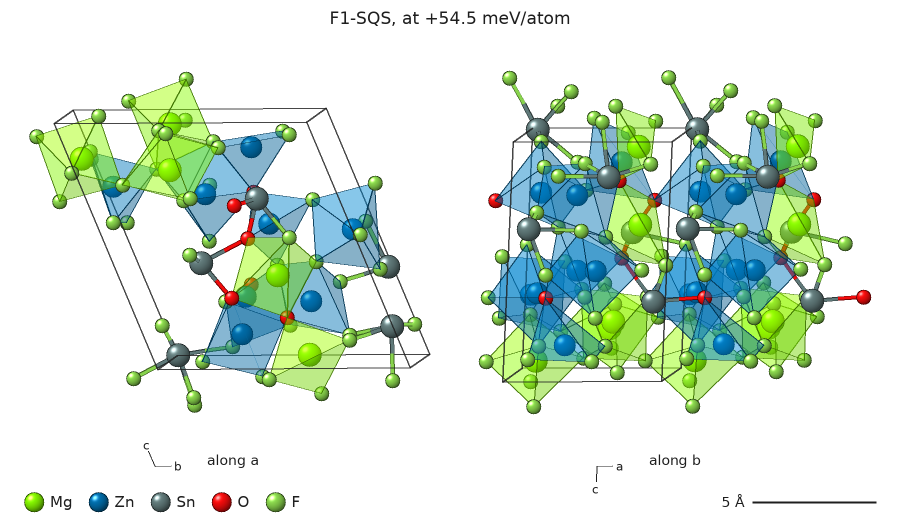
F1-SQS, at +54.5 meV/atom, seen along a (left) and along b (right), with its conventional cell outlined. Polyhedra are drawn round Mg and Zn.

## Framework F2

Framework F2 was taken from state S2. In its cell of 50 atoms, Mg and Sn share sites, which gives 252 arrangements. With the shared sites taken as alike it has space group P1, and 1 symmetry operations map the cell on itself. Symmetry leaves 252 distinct ones, and all were relaxed. In 58 the atoms left the framework as they relaxed.

At 300 K, kT = 0.02585 eV. For F2, the 10 largest terms g exp(−ΔE/kT), with ΔE in eV for the cell of 50 atoms above its lowest ordering, and g the number of arrangements that an ordering stands for:
1 × exp(−0.0000/0.02585) = 1
1 × exp(−1.2483/0.02585) = 1.072e-21
1 × exp(−1.2531/0.02585) = 8.889e-22
1 × exp(−1.3850/0.02585) = 5.408e-24
1 × exp(−1.4940/0.02585) = 7.994e-26
1 × exp(−1.4946/0.02585) = 7.81e-26
1 × exp(−1.4971/0.02585) = 7.077e-26
1 × exp(−1.5144/0.02585) = 3.624e-26
1 × exp(−1.5183/0.02585) = 3.123e-26
1 × exp(−1.5740/0.02585) = 3.621e-27
The other 242 orderings add 0.
Z = 1, so F = −kT ln Z = 0.0000 eV for the cell, or 0.00 meV/atom. The mean ΔE is 0.0000 eV, so S = ln Z + ⟨ΔE⟩/kT = 0.000 + 0.000 = 0.000 k for the cell, against ln 252 = 5.529 k for a random arrangement.

At 900 K, kT = 0.07756 eV. For F2, the 10 largest terms g exp(−ΔE/kT), with ΔE in eV for the cell of 50 atoms above its lowest ordering, and g the number of arrangements that an ordering stands for:
1 × exp(−0.0000/0.07756) = 1
1 × exp(−1.2483/0.07756) = 1.024e-07
1 × exp(−1.2531/0.07756) = 9.615e-08
1 × exp(−1.3850/0.07756) = 1.755e-08
1 × exp(−1.4940/0.07756) = 4.308e-09
1 × exp(−1.4946/0.07756) = 4.275e-09
1 × exp(−1.4971/0.07756) = 4.136e-09
1 × exp(−1.5144/0.07756) = 3.309e-09
1 × exp(−1.5183/0.07756) = 3.149e-09
1 × exp(−1.5740/0.07756) = 1.536e-09
The other 242 orderings add 3.636e-09.
Z = 1, so F = −kT ln Z = 0.0000 eV for the cell, or 0.00 meV/atom. The mean ΔE is 0.0000 eV, so S = ln Z + ⟨ΔE⟩/kT = 0.000 + 0.000 = 0.000 k for the cell, against ln 252 = 5.529 k for a random arrangement.

For F2 against temperature: the mean energy and the free energy of the arrangements (meV/atom above the lowest state, without vibrations), their entropy and heat capacity (k per atom), the lowest ordering's share, and the Warren–Cowley parameters of nearest shared sites (Mg-Sn), which are negative where unlike neighbours are commoner than by chance. Where the atoms' sizes differ much, that shell can miss the longer bonds, and since the parameters are normalised by the overall composition they can then pass their usual bounds. An ordering's symmetry copies count as arrangements here. A random arrangement's entropy is 0.111 k per atom.
100 K: E 0.0, F 0.0, S 0.000, C 0.000, lowest 100%, α 0.50
200 K: E 0.0, F 0.0, S 0.000, C 0.000, lowest 100%, α 0.50
300 K: E 0.0, F 0.0, S 0.000, C 0.000, lowest 100%, α 0.50
450 K: E 0.0, F 0.0, S 0.000, C 0.000, lowest 100%, α 0.50
600 K: E 0.0, F 0.0, S 0.000, C 0.000, lowest 100%, α 0.50
750 K: E 0.0, F 0.0, S 0.000, C 0.000, lowest 100%, α 0.50
900 K: E 0.0, F 0.0, S 0.000, C 0.000, lowest 100%, α 0.50
1050 K: E 0.0, F 0.0, S 0.000, C 0.000, lowest 100%, α 0.50
1200 K: E 0.0, F 0.0, S 0.000, C 0.000, lowest 100%, α 0.50
1500 K: E 0.0, F 0.0, S 0.000, C 0.000, lowest 100%, α 0.50
1800 K: E +0.1, F 0.0, S 0.000, C 0.002, lowest 100%, α 0.50

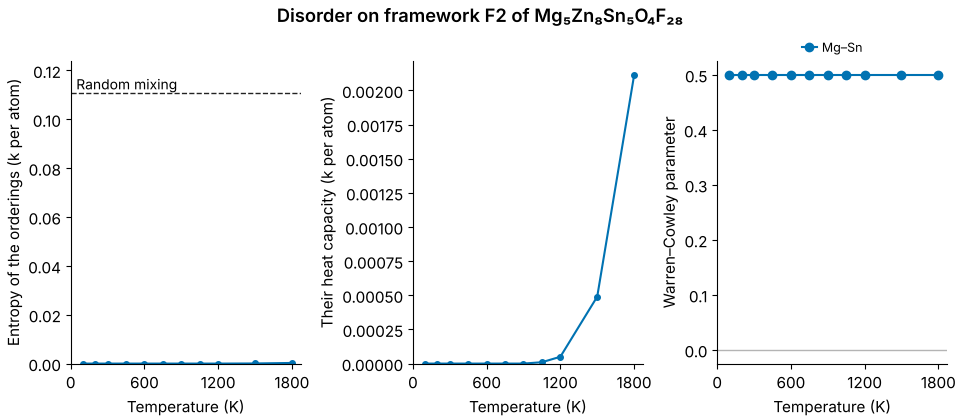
The orderings of framework F2 in equilibrium, without vibrations. Their entropy is 0.000 k per atom at 300 K and 0.000 at 900 K, against 0.111 for random mixing. A negative Warren–Cowley parameter means that unlike neighbours are commoner than by chance.

The lowest ordering of F2:
P1; a 6.477, b 10.041, c 10.478, α 70.8, β 89.4, γ 84.4
Mg 0.937 0.018 0.317
Mg 0.894 0.340 0.047
Mg 0.449 0.999 0.165
Mg 0.453 0.959 0.887
Mg 0.950 0.003 0.015
Zn 0.409 0.332 0.206
Zn 0.405 0.330 0.884
Zn 0.659 0.650 0.763
Zn 0.674 0.668 0.129
Zn 0.434 0.966 0.469
Zn 0.897 0.358 0.736
Zn 0.879 0.387 0.335
Zn 0.609 0.640 0.443
Sn 0.838 0.021 0.667
Sn 0.231 0.633 0.945
Sn 0.330 0.322 0.563
Sn 0.088 0.681 0.284
Sn 0.198 0.609 0.646
O 0.798 0.596 0.315
O 0.410 0.544 0.822
O 0.365 0.540 0.504
O 0.191 0.376 0.728
F 0.853 0.502 0.112
F 0.863 0.487 0.865
F 0.601 0.334 0.348
F 0.199 0.374 0.040
F 0.405 0.124 0.273
F 0.410 0.118 0.970
F 0.748 0.021 0.162
F 0.930 0.224 0.240
F 0.846 0.803 0.733
F 0.438 0.551 0.118
F 0.595 0.317 0.052
F 0.158 0.962 0.890
F 0.485 0.846 0.088
F 0.480 0.772 0.600
F 0.944 0.209 0.945
F 0.520 0.754 0.898
F 0.181 0.394 0.311
F 0.770 0.564 0.616
F 0.743 0.995 0.883
F 0.720 0.015 0.461
F 0.507 0.007 0.687
F 0.624 0.298 0.748
F 0.913 0.796 0.092
F 0.938 0.812 0.382
F 0.958 0.336 0.535
F 0.484 0.844 0.344
F 0.139 0.001 0.464
F 0.141 0.986 0.172
Mg has 6 F at 1.90–2.09 Å; Zn has 4 to 6 O/F at 1.90–2.24 Å (uncounted ones from 2.21); Sn has 2 to 4 O/F at 2.07–2.32 Å (uncounted ones from 2.41).
Volume 12.81 Å³/atom. Energy 0.0 meV/atom.

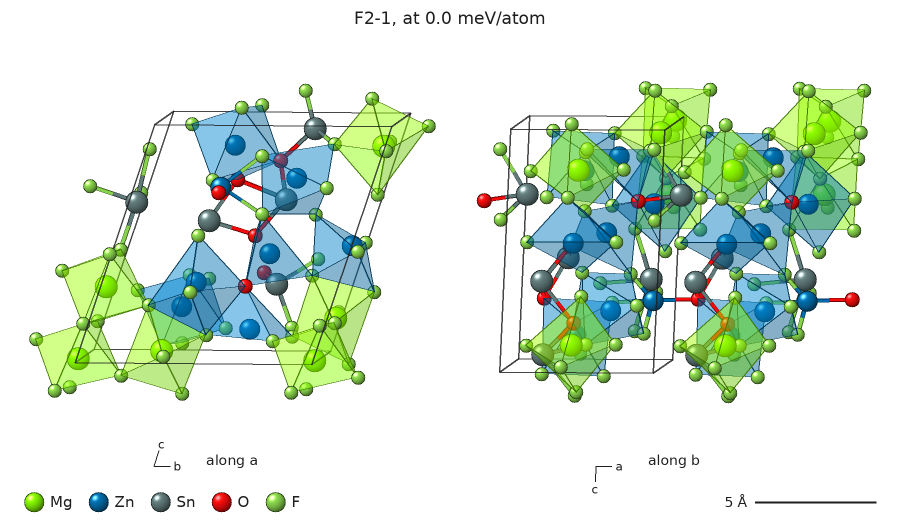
F2-1, at 0.0 meV/atom, seen along a (left) and along b (right), with its conventional cell outlined. Polyhedra are drawn round Mg and Zn where four to nine neighbours enclose it.

The special quasirandom structure of F2, relaxed:
P1; a 6.508, b 10.037, c 10.950, α 112.7, β 92.3, γ 95.2
Mg 0.130 0.000 0.356
Mg 0.025 0.004 0.675
Mg 0.109 0.354 0.936
Mg 0.515 0.998 0.834
Mg 0.951 0.627 0.659
Zn 0.572 0.338 0.810
Zn 0.613 0.348 0.119
Zn 0.367 0.656 0.235
Zn 0.327 0.655 0.834
Zn 0.515 0.972 0.541
Zn 0.113 0.367 0.232
Zn 0.156 0.353 0.629
Zn 0.418 0.633 0.548
Sn 0.789 0.657 0.064
Sn 0.571 0.009 0.198
Sn 0.680 0.340 0.428
Sn 0.838 0.648 0.371
Sn 0.996 0.985 0.978
O 0.236 0.561 0.647
O 0.624 0.561 0.176
O 0.694 0.567 0.513
O 0.836 0.389 0.280
F 0.167 0.506 0.872
F 0.142 0.498 0.125
F 0.447 0.325 0.646
F 0.813 0.388 0.940
F 0.538 0.124 0.736
F 0.611 0.146 0.006
F 0.211 0.013 0.841
F 0.080 0.223 0.747
F 0.171 0.794 0.275
F 0.581 0.565 0.880
F 0.402 0.337 0.954
F 0.843 0.936 0.278
F 0.479 0.846 0.905
F 0.539 0.764 0.411
F 0.053 0.224 0.034
F 0.498 0.777 0.122
F 0.870 0.421 0.636
F 0.249 0.560 0.375
F 0.234 0.015 0.189
F 0.212 0.993 0.536
F 0.463 0.023 0.382
F 0.391 0.314 0.232
F 0.022 0.743 0.846
F 0.007 0.793 0.616
F 0.094 0.210 0.445
F 0.464 0.845 0.654
F 0.809 0.006 0.554
F 0.821 0.988 0.809
Mg has 5 or 6 O/F at 1.90–2.15 Å; Zn has 4 to 6 O/F at 1.89–2.23 Å (uncounted ones from 2.23); Sn has 3 or 4 O/F at 2.09–2.40 Å.
Volume 13.10 Å³/atom. Energy +37.8 meV/atom.

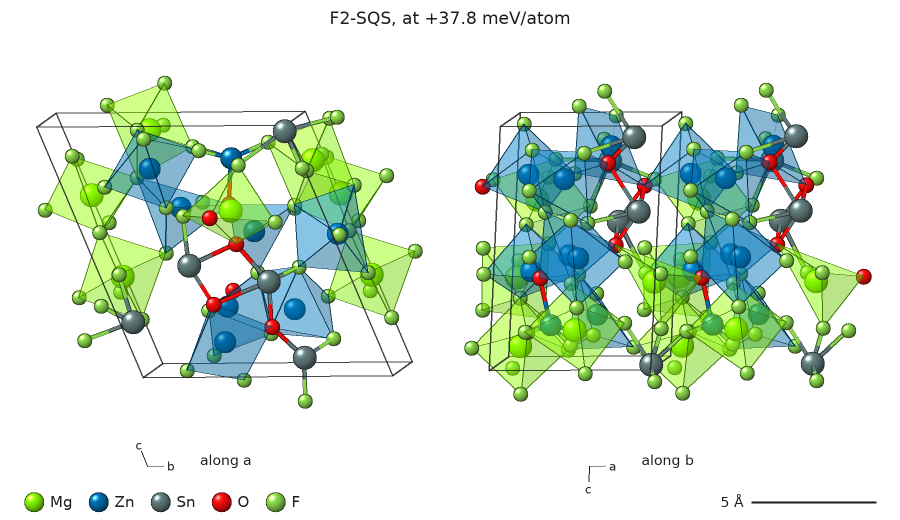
F2-SQS, at +37.8 meV/atom, seen along a (left) and along b (right), with its conventional cell outlined. Polyhedra are drawn round Mg and Zn where four to nine neighbours enclose it.

## Framework F3

Framework F3 was taken from state S4. In its cell of 50 atoms, Mg and Sn share sites, which gives 252 arrangements. With the shared sites taken as alike it has space group P1, and 1 symmetry operations map the cell on itself. Symmetry leaves 252 distinct ones, and all were relaxed. In 19 the atoms left the framework as they relaxed.

At 300 K, kT = 0.02585 eV. For F3, the 10 largest terms g exp(−ΔE/kT), with ΔE in eV for the cell of 50 atoms above its lowest ordering, and g the number of arrangements that an ordering stands for:
1 × exp(−0.0000/0.02585) = 1
1 × exp(−0.7841/0.02585) = 6.725e-14
1 × exp(−1.1148/0.02585) = 1.875e-19
1 × exp(−1.1807/0.02585) = 1.463e-20
1 × exp(−1.3056/0.02585) = 1.169e-22
1 × exp(−1.3911/0.02585) = 4.271e-24
1 × exp(−1.4533/0.02585) = 3.859e-25
1 × exp(−1.4680/0.02585) = 2.185e-25
1 × exp(−1.5399/0.02585) = 1.352e-26
1 × exp(−1.6250/0.02585) = 5.026e-28
The other 242 orderings add 0.
Z = 1, so F = −kT ln Z = 0.0000 eV for the cell, or 0.00 meV/atom. The mean ΔE is 0.0000 eV, so S = ln Z + ⟨ΔE⟩/kT = 0.000 + 0.000 = 0.000 k for the cell, against ln 252 = 5.529 k for a random arrangement.

At 900 K, kT = 0.07756 eV. For F3, the 10 largest terms g exp(−ΔE/kT), with ΔE in eV for the cell of 50 atoms above its lowest ordering, and g the number of arrangements that an ordering stands for:
1 × exp(−0.0000/0.07756) = 1
1 × exp(−0.7841/0.07756) = 4.067e-05
1 × exp(−1.1148/0.07756) = 5.724e-07
1 × exp(−1.1807/0.07756) = 2.446e-07
1 × exp(−1.3056/0.07756) = 4.889e-08
1 × exp(−1.3911/0.07756) = 1.622e-08
1 × exp(−1.4533/0.07756) = 7.28e-09
1 × exp(−1.4680/0.07756) = 6.023e-09
1 × exp(−1.5399/0.07756) = 2.382e-09
1 × exp(−1.6250/0.07756) = 7.951e-10
The other 242 orderings add 2.179e-09.
Z = 1, so F = −kT ln Z = 0.0000 eV for the cell, or 0.00 meV/atom. The mean ΔE is 0.0000 eV, so S = ln Z + ⟨ΔE⟩/kT = 0.000 + 0.000 = 0.000 k for the cell, against ln 252 = 5.529 k for a random arrangement.

For F3 against temperature: the mean energy and the free energy of the arrangements (meV/atom above the lowest state, without vibrations), their entropy and heat capacity (k per atom), the lowest ordering's share, and the Warren–Cowley parameters of nearest shared sites (Mg-Sn), which are negative where unlike neighbours are commoner than by chance. Where the atoms' sizes differ much, that shell can miss the longer bonds, and since the parameters are normalised by the overall composition they can then pass their usual bounds. An ordering's symmetry copies count as arrangements here. A random arrangement's entropy is 0.111 k per atom.
100 K: E +1.9, F +1.9, S 0.000, C 0.000, lowest 100%, α 0.56
200 K: E +1.9, F +1.9, S 0.000, C 0.000, lowest 100%, α 0.56
300 K: E +1.9, F +1.9, S 0.000, C 0.000, lowest 100%, α 0.56
450 K: E +1.9, F +1.9, S 0.000, C 0.000, lowest 100%, α 0.56
600 K: E +1.9, F +1.9, S 0.000, C 0.000, lowest 100%, α 0.56
750 K: E +1.9, F +1.9, S 0.000, C 0.000, lowest 100%, α 0.56
900 K: E +1.9, F +1.9, S 0.000, C 0.000, lowest 100%, α 0.56
1050 K: E +1.9, F +1.9, S 0.000, C 0.000, lowest 100%, α 0.56
1200 K: E +1.9, F +1.9, S 0.000, C 0.001, lowest 100%, α 0.56
1500 K: E +1.9, F +1.9, S 0.000, C 0.002, lowest 100%, α 0.56
1800 K: E +2.0, F +1.8, S 0.001, C 0.006, lowest 99%, α 0.56

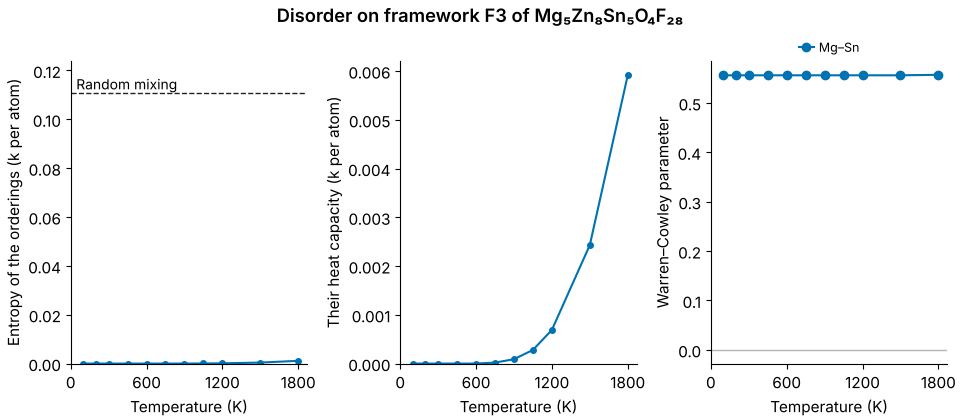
The orderings of framework F3 in equilibrium, without vibrations. Their entropy is 0.000 k per atom at 300 K and 0.000 at 900 K, against 0.111 for random mixing. A negative Warren–Cowley parameter means that unlike neighbours are commoner than by chance.

The lowest ordering of F3:
P1; a 6.518, b 9.973, c 10.312, α 70.4, β 89.7, γ 85.7
Mg 0.931 0.002 0.317
Mg 0.896 0.332 0.049
Mg 0.436 0.011 0.161
Mg 0.870 0.376 0.337
Mg 0.938 0.994 0.016
Zn 0.413 0.348 0.199
Zn 0.396 0.339 0.883
Zn 0.670 0.643 0.768
Zn 0.671 0.667 0.110
Zn 0.429 0.976 0.474
Zn 0.444 0.965 0.879
Zn 0.905 0.353 0.727
Zn 0.654 0.681 0.444
Sn 0.854 0.017 0.658
Sn 0.235 0.639 0.948
Sn 0.376 0.324 0.568
Sn 0.224 0.643 0.280
Sn 0.209 0.619 0.632
O 0.410 0.565 0.136
O 0.410 0.550 0.818
O 0.396 0.551 0.480
O 0.196 0.388 0.714
F 0.852 0.486 0.129
F 0.872 0.484 0.869
F 0.594 0.327 0.354
F 0.197 0.370 0.042
F 0.392 0.136 0.273
F 0.398 0.129 0.965
F 0.738 0.024 0.157
F 0.931 0.217 0.250
F 0.860 0.797 0.727
F 0.541 0.752 0.899
F 0.597 0.320 0.049
F 0.149 0.965 0.881
F 0.470 0.852 0.088
F 0.510 0.770 0.592
F 0.940 0.207 0.935
F 0.896 0.788 0.079
F 0.163 0.414 0.325
F 0.788 0.559 0.619
F 0.733 0.007 0.871
F 0.719 0.020 0.454
F 0.502 0.004 0.670
F 0.612 0.310 0.740
F 0.761 0.580 0.318
F 0.887 0.801 0.390
F 0.909 0.320 0.538
F 0.459 0.856 0.340
F 0.134 0.986 0.469
F 0.129 0.991 0.168
Mg has 6 F at 1.89–2.08 Å; Zn has 5 or 6 O/F at 1.91–2.27 Å (uncounted ones from 2.26); Sn has 3 or 4 O/F at 2.07–2.50 Å (uncounted ones from 2.55).
Volume 12.59 Å³/atom. Energy +1.9 meV/atom.

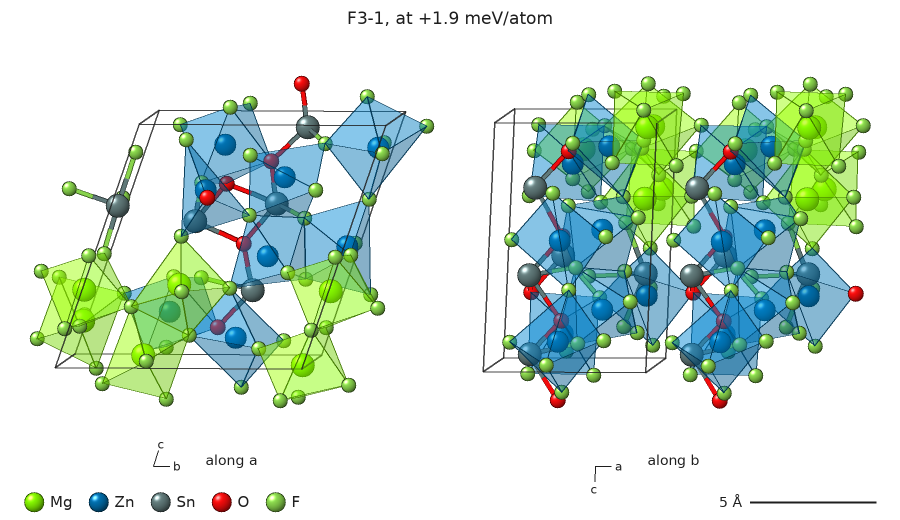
F3-1, at +1.9 meV/atom, seen along a (left) and along b (right), with its conventional cell outlined. Polyhedra are drawn round Mg and Zn.

The special quasirandom structure of F3, relaxed:
P1; a 6.901, b 10.154, c 10.403, α 110.9, β 91.3, γ 99.1
Mg 0.530 0.026 0.865
Mg 0.663 0.378 0.470
Mg 0.802 0.619 0.735
Mg 0.749 0.616 0.388
Mg 0.022 0.987 0.986
Zn 0.581 0.347 0.801
Zn 0.591 0.346 0.176
Zn 0.365 0.637 0.241
Zn 0.390 0.656 0.887
Zn 0.545 0.992 0.537
Zn 0.553 0.961 0.129
Zn 0.062 0.367 0.281
Zn 0.428 0.676 0.570
Sn 0.145 0.977 0.301
Sn 0.009 0.961 0.640
Sn 0.093 0.301 0.936
Sn 0.772 0.625 0.066
Sn 0.190 0.379 0.600
O 0.620 0.556 0.858
O 0.595 0.547 0.197
O 0.656 0.590 0.561
O 0.812 0.417 0.322
F 0.172 0.506 0.883
F 0.150 0.467 0.140
F 0.547 0.285 0.590
F 0.785 0.397 0.973
F 0.585 0.144 0.747
F 0.564 0.141 0.074
F 0.245 0.032 0.877
F 0.118 0.211 0.667
F 0.185 0.766 0.250
F 0.485 0.737 0.096
F 0.406 0.328 0.948
F 0.834 0.961 0.125
F 0.506 0.860 0.923
F 0.541 0.769 0.419
F 0.092 0.199 0.117
F 0.949 0.788 0.857
F 0.901 0.443 0.635
F 0.247 0.557 0.403
F 0.233 0.944 0.098
F 0.267 0.983 0.526
F 0.479 0.011 0.322
F 0.434 0.317 0.332
F 0.261 0.662 0.715
F 0.955 0.773 0.454
F 0.032 0.258 0.412
F 0.502 0.884 0.672
F 0.816 0.025 0.516
F 0.817 0.037 0.888
Mg has 4 to 6 O/F at 1.85–2.22 Å; Zn has 4 to 6 O/F at 1.88–2.20 Å (uncounted ones from 2.20); Sn has 3 to 5 O/F at 2.06–2.46 Å.
Volume 13.40 Å³/atom. Energy +100.0 meV/atom.

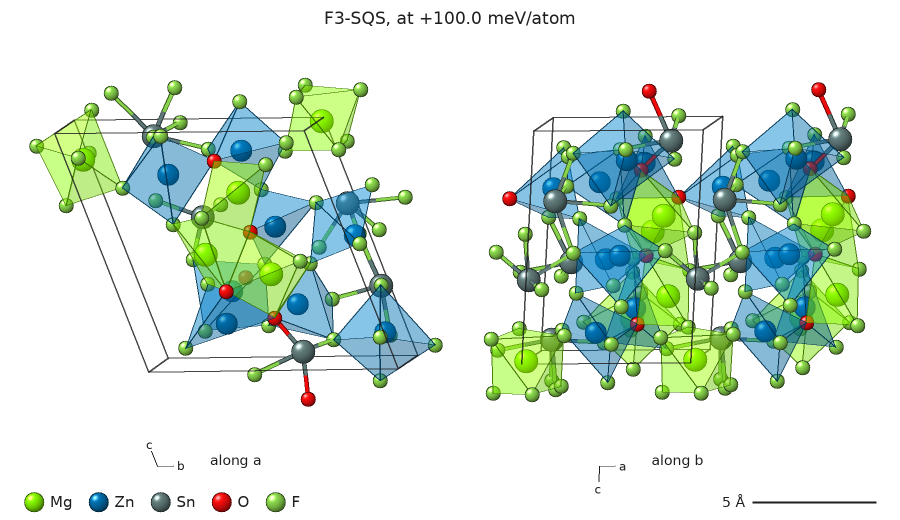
F3-SQS, at +100.0 meV/atom, seen along a (left) and along b (right), with its conventional cell outlined. Polyhedra are drawn round Mg and Zn.

## Competing phases

191 phases of these elements were relaxed in the same potential. They are known or predicted structures, some with an element swapped. The lowest mixture of them with the composition Mg5Zn8Sn5O4F28, by shares of the atoms, with formation energies in eV per atom:
0.3000 of MgF2 (P42/mnm), -3.8639
0.0600 of SnF2 (C2/c), -2.3399
0.4800 of ZnF2 (P42/mnm), -2.6304
0.1200 of SnO2 (P42/mnm), -1.9607
0.0400 of Sn (Fd-3m), 0.0000
The mixture's formation energy is -2.7974 and that of the lowest state of Mg5Zn8Sn5O4F28 is -2.7240 eV per atom, so the crystal lies 73.4 meV/atom above the mixture at 0 K, without zero-point energy. At 0 K in this potential, Mg5Zn8Sn5O4F28 is unstable against decomposition into MgF2, SnF2, ZnF2, SnO2 and Sn. A competing phase that the list lacks would raise that height.

Other phases, with the space group that each started in, its formation energy in eV per atom and its height in meV per atom above that mixture's plane:
Sn4OF6 (P212121) -2.181, +1
MgZn2F6 (P42/mnm) -3.040, +2
SnF2 (P212121) -2.338, +2
SnF2 (P41212) -2.337, +2
ZnF2 (Pbcn) -2.628, +3
MgZnF4 (Pnc2) -3.240, +8
MgF2 (Pbcn) -3.856, +8
Sn2OF2 (C2/m) -1.984, +8
SnO2 (Pbcn) -1.950, +11
Sn7F16 (C2/c) -2.426, +16
ZnSnF4 (P-1) -2.468, +17
ZnSn2F6 (P21/c) -2.413, +24
MgSn2F6 (P21/c) -2.821, +27
MgSnF4 (P-1) -3.072, +30
Sn5F12 (P21/c) -2.447, +31
Sn5O6 (P21/c) -1.571, +33
Sn (I41/amd) 0.037, +36
Sn3F8 (P21/c) -2.513, +40
SnO (P4/nmm) -1.430, +40
SnO (Cmce) -1.430, +40
Sn3O4 (P42/mbc) -1.638, +43
Sn3O4 (Pbam) -1.638, +43
Zn2SnF6 (P-31m) -2.489, +45
MgSnF4 (C2) -3.056, +46
SnO (Pca21) -1.421, +49
Mg2SnF6 (P-31m) -3.294, +62
MgF2 (Pa-3) -3.802, +62
MgSnF6 (R-3) -3.142, +62
Sn (Pm-3n) 0.063, +63
MgSn2F6 (P-1) -2.784, +64
MgSnF6 (Fm-3m) -3.132, +72
Sn2O3 (R-3) -1.689, +76
Sn3O2F2 (Pnma) -1.767, +77
ZnSnF6 (R-3) -2.665, +77
Zn4OF6 (P42/nmc) -2.420, +78
ZnSnO3 (R3c) -1.859, +80
Sn2OF2 (P42/nmc) -1.910, +82
Sn (I4/mmm) 0.085, +85
Zn2SnO4 (Imma) -1.843, +87
SnF3 (C2/c) -2.539, +94
ZnSnO3 (R-3) -1.841, +98
SnF3 (P42/mcm) -2.524, +108
Sn2OF5 (C2/m) -2.451, +110
Zn3Sn2O7 (Cmc21) -1.817, +117
ZnSnO3 (Pnma) -1.819, +120
SnF3 (Fm-3m) -2.507, +125
Zn2SnO4 (Cmmm) -1.798, +132
ZnO (P63mc) -1.772, +134
SnF3 (P-1) -2.496, +136
ZnO (F-43m) -1.757, +149
ZnO (P42/mnm) -1.739, +168
ZnO (P63/mmc) -1.716, +190
MgZnSnO4 (Imma) -2.245, +213
MgZn7O8 (P3m1) -1.923, +214
MgSn2O5 (Cmcm) -2.180, +230
SnF4 (I4/mmm) -2.552, +256
MgZn4O5 (P3m1) -2.012, +264
MgSnO3 (R-3) -2.407, +272
Mg2Sn3O8 (P63mc) -2.239, +274
MgZn3O4 (Cm) -2.073, +296
SnF4 (Cc) -2.486, +322
MgSnO3 (Pnma) -2.345, +334
MgZn2O3 (Cc) -2.155, +368
Mg2SnO4 (P4122) -2.614, +373
MgZn2O3 (P-3m1) -2.148, +375
Mg2SnO4 (Imma) -2.602, +385
Mg3Sn2O7 (Cmc21) -2.461, +398
Mg2SnO4 (Fd-3m) -2.579, +408
Mg2SnO4 (Pbam) -2.570, +417
MgZnO2 (R-3m) -2.384, +447
MgZnO2 (P3m1) -2.373, +459
Mg2ZnO3 (P-3m1) -2.620, +519
Mg3ZnO4 (Pm-3m) -2.740, +554
Mg3ZnO4 (Cmmm) -2.740, +554
Mg3ZnO4 (P4/mmm) -2.739, +555
Mg2ZnO3 (Cmc21) -2.575, +565
Mg4ZnO5 (C2/m) -2.811, +575
Mg5ZnO6 (C2/m) -2.859, +589
Mg10ZnO11 (P-1) -2.966, +623
Mg15ZnO16 (P4/mmm) -3.006, +635
Mg31ZnO32 (Pm-3m) -3.050, +649
MgO (Fm-3m) -3.094, +662
Mg30ZnSnO32 (P4/mmm) -2.937, +690
MgO (P63/mmc) -3.048, +709
MgO (P63/mmc) -3.026, +731
MgO (R-3m) -3.025, +732
ZnOF2 (C2/m) -1.874, +834
Zn11Sn (I41/amd) 0.054, +853
Zn12Sn (I4/mmm) 0.060, +864
Zn (P63/mmc) 0.000, +871
Zn (R-3m) 0.007, +878
Zn (Fm-3m) 0.026, +898
Zn2O2F5 (Cmmm) -1.647, +1150
MgZn13 (Fm-3c) 0.025, +1160
MgZn12 (I4/mmm) 0.012, +1168
Mg2Zn17 (R-3m) 0.007, +1268
MgZn8 (I4/mmm) 0.004, +1287
SnO2F5 (C2) -1.583, +1346
Mg2Zn11 (Pm-3) -0.056, +1385
MgZn5 (P-62m) -0.019, +1469
MgZn5 (C2/m) -0.019, +1470
MgZn5 (Pnma) -0.005, +1483
MgZn5 (P6/mmm) 0.004, +1492
MgO2 (Pa-3) -1.980, +1504
Mg3Zn11 (Immm) -0.030, +1635
Mg2Zn7 (R-3m) -0.044, +1650
MgZnSn (F-43m) -0.121, +1694
MgZnSn (P63mc) -0.104, +1710
MgZn3 (C2/m) -0.065, +1731
MgZn3 (P63/mmc) -0.053, +1743
Mg2Zn5 (Ibam) -0.055, +1874
MgZn2 (P63/mmc) -0.120, +1985
MgZn2 (Fd-3m) -0.109, +1996
MgZn2 (Imma) -0.077, +2028
Mg4Zn7 (C2/m) -0.114, +2103
Mg2Zn3 (Cmce) -0.066, +2285
Mg21Zn25 (R-3c) -0.102, +2459
Mg5Zn6 (Cmmm) -0.080, +2474
Mg6Zn7 (R-3m) -0.083, +2496
MgZn (Fd-3m) -0.093, +2628
MgZn (Cmcm) -0.087, +2635
MgZn (R-3m) -0.061, +2660
MgZn (P63/mmc) -0.058, +2664
Mg9Sn5 (R-3) -0.238, +2701
Mg9Sn5 (R3) -0.238, +2701
Mg9Sn5 (P63/m) -0.237, +2702
Mg2Sn (Fm-3m) -0.278, +2770
Mg6Zn5 (C2/m) -0.040, +2850
Mg5Zn4 (C2/m) -0.017, +2910
Mg4Zn3 (P6/mmm) -0.053, +2934
O2 (C2/m) 0.000, +2941
O2 (C2/m) 0.000, +2942
O2 (P41212) 0.003, +2944
Mg7Zn5 (C2/m) -0.029, +3001
Mg3Zn2 (P42/mnm) -0.076, +3016
Mg3Zn2 (Immm) -0.044, +3048
Mg5Zn3 (P63/mcm) -0.056, +3129
Mg5Zn3 (I4/mcm) -0.042, +3143
O2F (P1) 0.054, +3184
OF (P1) 0.048, +3273
Mg2Zn (I4/mcm) -0.063, +3275
Mg3Sn (Pm-3m) -0.154, +3275
Mg2Zn (Pnma) -0.051, +3287
Mg3Sn (P63/mmc) -0.128, +3301
Mg5ZnSn (P4/mmm) -0.089, +3302
Mg2Zn (I4/mmm) -0.033, +3306
Mg2Zn (Cmcm) -0.028, +3311
OF2 (Pnma) 0.077, +3397
Mg8Zn2Sn (C2/m) -0.061, +3423
OF3 (P1) 0.064, +3432
Mg7Zn3 (C2/m) -0.027, +3434
Mg6ZnSn (P4/mmm) -0.072, +3466
Mg5Zn2 (C2/c) -0.028, +3486
F2 (C2/c) 0.000, +3510
F2 (Cmce) 0.001, +3510
F2 (C2/m) 0.002, +3512
Mg3Zn (Cmcm) -0.045, +3602
Mg3Zn (P63/mmc) -0.022, +3625
Mg3Zn (R32) -0.007, +3640
Mg3Zn (Pm-3m) -0.003, +3644
Mg7Zn2 (P-3m1) 0.006, +3755
Mg4Zn (I4/m) -0.004, +3828
Mg7Sn (I4/mmm) -0.061, +3940
Mg7Sn (P-6m2) -0.051, +3950
Mg5Zn (P-62m) 0.004, +3960
Mg5Zn (Cm) 0.006, +3961
Mg5Zn (Amm2) 0.006, +3961
Mg5Zn (R32) 0.007, +3962
Mg8Sn (I4/mmm) -0.047, +4017
Mg14ZnSn (P-6m2) -0.021, +4034
Mg14ZnSn (Amm2) -0.015, +4040
Mg7Zn (P-6m2) 0.005, +4115
Mg8Zn (I4/mmm) 0.014, +4175
Mg15Sn (P-6m2) -0.024, +4262
Mg15Zn (P-6m2) 0.003, +4344
Mg (P63/mmc) 0.000, +4572
Mg (P63/mmc) 0.007, +4579
Mg (Im-3m) 0.030, +4602
Mg (I4/mmm) 0.030, +4602

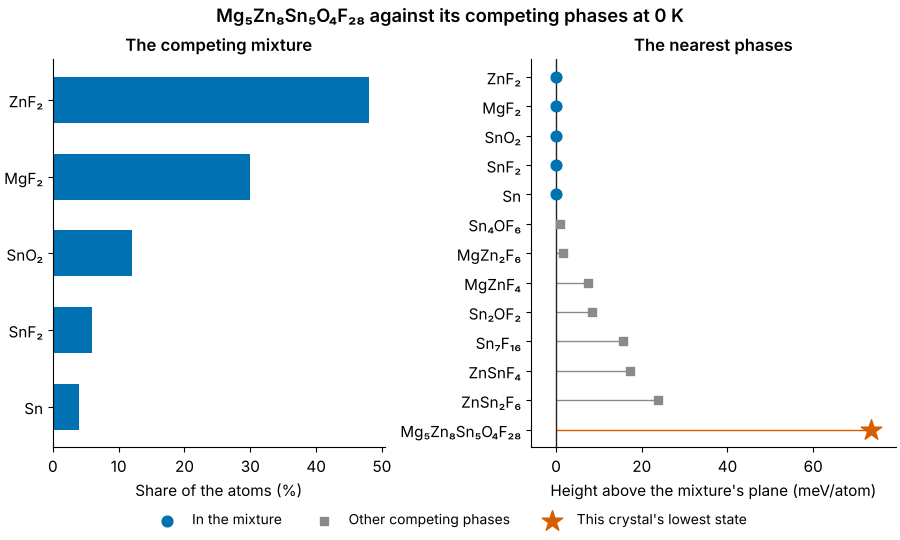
At 0 K the lowest state of Mg5Zn8Sn5O4F28 lies 73.4 meV/atom above the lowest mixture of the competing phases that were tried, which by shares of the atoms is 48% ZnF2, 30% MgF2, 12% SnO2, 6.0% SnF2 and 4.0% Sn. On the right, the lowest form of each nearby phase is set against a plane through the mixture's energies.

## The polymorphs against temperature

A polymorph is one ordered structure, or one framework with all its orderings, and states of nearly the same structure count as one. Its free energy is its static energy, with the free energy of its own orderings if it has any, plus harmonic vibrations, which for a framework are interpolated between those of up to three orderings. The symmetry copies of a framework's lowest ordering don't count as entropy in it, though some may remain where its symmetry wasn't found. Polymorphs don't mix: at each temperature the crystal takes the one of lowest free energy. The harmonic estimate flatters floppy frameworks, above all when hot, and knows nothing of melting. Orderings are worked out for only a few frameworks at most, so any other polymorph has no entropy of mixing, and its free energy is an upper bound.

The polymorphs in order of free energy at 300 K, with the space group (at a tolerance of its own, so it can differ from the other tables') and the volume in Å³/atom of the lowest state, and the energy in meV per atom above the products: static, and then the free energy at 100, 300, 600 and 900 K:
F1, P1, 12.81: +73.4; +68.6, +64.5, +57.7, +53.8 (orderings of one framework)
F2, P1, 12.81: +73.4; +68.6, +64.6, +57.8, +53.9 (orderings of one framework)
F3, P1, 12.59: +75.3; +70.3, +67.1, +61.4, +58.4 (orderings of one framework)
S6, P1, 12.79: +75.8; +71.0, +67.2, +60.7, +57.1
S5, P1, 12.60: +75.7; +70.7, +67.5, +61.6, +58.6
S7, P1, 12.60: +75.9; +70.8, +67.6, +61.6, +58.5
S8, P1, 12.56: +76.4; +71.1, +67.7, +61.5, +58.1
S10, P1, 12.54: +76.6; +71.4, +67.9, +61.6, +58.1
S21, P1, 12.75: +77.9; +72.7, +68.5, +61.3, +56.9
S13, P1, 12.55: +77.2; +72.0, +68.5, +62.3, +58.9
S16, P1, 12.71: +77.4; +72.4, +68.7, +62.1, +58.4
S11, P1, 12.61: +76.8; +71.9, +68.7, +62.9, +59.9
S12, P1, 12.60: +77.1; +72.1, +68.8, +62.8, +59.7
S14, P1, 12.60: +77.2; +72.2, +69.0, +63.2, +60.3
S33, P1, 12.83: +78.8; +73.9, +69.7, +62.6, +58.3 (its lowest state is S31)
S86, P1, 14.29: +81.3; +77.2, +72.7, +65.5, +61.4
S1023, P1, 13.90: +100.6; +94.5, +87.1, +75.2, +66.4

Would Mg5Zn8Sn5O4F28 split into other compounds? At each temperature in K, its lowest polymorph, that polymorph's free energy in meV per atom above the products', so that it splits where this is positive, and the reaction:
0 (static): S1, +73.4; Mg5Zn8Sn5O4F28 → 5 MgF2 + SnF2 + 8 ZnF2 + 2 SnO2 + 2 Sn
100: F2, +68.6; 6 Mg5Zn8Sn5O4F28 → 30 MgF2 + 48 ZnF2 + 11 SnO2 + 11 Sn + 2 Sn4OF6
200: F1, +66.7; 6 Mg5Zn8Sn5O4F28 → 30 MgF2 + 48 ZnF2 + 11 SnO2 + 11 Sn + 2 Sn4OF6
300: F1, +64.5; 2 Mg5Zn8Sn5O4F28 → 10 MgF2 + 16 ZnF2 + 3 SnO2 + 3 Sn + 2 Sn2OF2
450: F1, +61.2; 2 Mg5Zn8Sn5O4F28 → 10 MgF2 + 16 ZnF2 + 3 SnO2 + 3 Sn + 2 Sn2OF2
600: F1, +57.7; 2 Mg5Zn8Sn5O4F28 → 10 MgF2 + 16 ZnF2 + 3 SnO2 + 3 Sn + 2 Sn2OF2
750: F1, +55.3; 2 Mg5Zn8Sn5O4F28 → 10 MgF2 + 13 ZnF2 + 3 ZnO + 5 Sn2OF2
900: F1, +53.8; 2 Mg5Zn8Sn5O4F28 → 10 MgF2 + 13 ZnF2 + 3 ZnO + 5 Sn2OF2

In this potential, at 100 and 200 K Mg5Zn8Sn5O4F28 is unstable, and would split into MgF2, Sn, Sn4OF6, SnO2 and ZnF2; at 300, 450 and 600 K it is unstable, and would split into MgF2, Sn, Sn2OF2, SnO2 and ZnF2; at 750 and 900 K it is unstable, and would split into MgF2, Sn2OF2, ZnF2 and ZnO. The products are the lowest mixture of the competing phases at each temperature, as ordered harmonic solids or ideal gases at 1 bar. There are no liquids, so a temperature at which a gas appears is rough. They form no solid solutions, which flatters a hot crystal. Nothing here says how fast it would split. SnF2 had over 1% of imaginary modes in a small supercell, which were counted as real, so the products' free energy is rough. At 300 K, the form of Sn2OF2 that is used had over 1% of imaginary modes in a small supercell, so the products' free energy is rough.

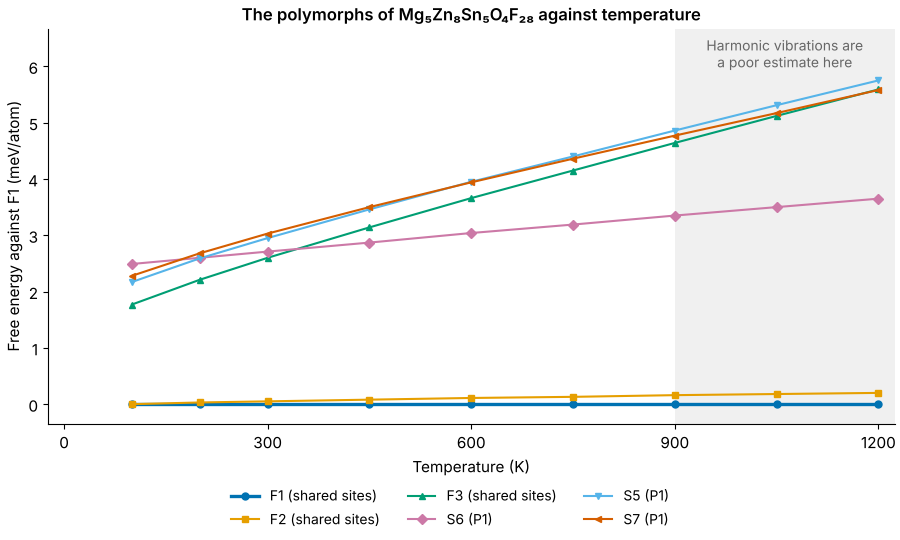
The free energies of the 6 polymorphs that come nearest to the lowest at some temperature up to 900 K, each with harmonic vibrations and any orderings of its own. The lowest is F2 at 100 K and F1 from 200 to 900 K. The next is F2 at 300 K, 0.0 meV/atom higher, and F2 at 900 K, 0.2 meV/atom higher.

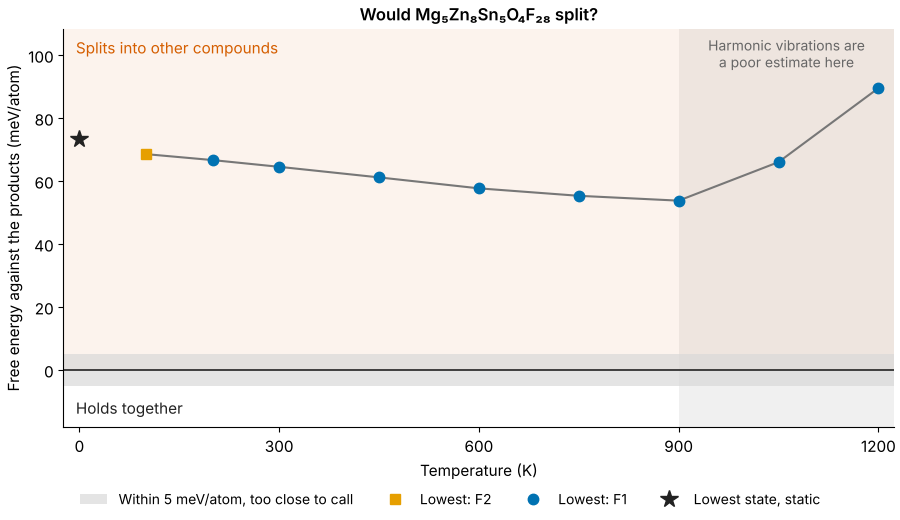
The free energy of the lowest polymorph against the lowest products at each temperature, in the learned potential with harmonic vibrations on both sides. It lies at +64.5 meV/atom at 300 K and +53.8 at 900 K. The products are MgF2, Sn, Sn2OF2, SnO2 and ZnF2 at 300 K, and MgF2, Sn2OF2, ZnF2 and ZnO at 900 K. By 1200 K they are MgF2, ZnF2, ZnO and SnF2 gas. They form no solid solutions, and nothing is allowed to melt.
